# Thermoelectric transport: K3RbV8Ag3AuO24, polymorph F1

The bands are VASP's, in r²SCAN, with a Hubbard U where the polymorph has one.

The nominal charges in K3RbV8Ag3AuO24 are K +1, Rb +1, V +5, Ag +1, Au +1 and O -2.

## Thermoelectric transport in K3RbV8Ag3AuO24 (F1)

The values are those of one ordering, F1-1, which stands for 91% of the polymorph at 300 K. The other orderings are left out, and so is the scattering by disorder. The bands, and any rates of scattering, are those of the calculation of the carriers.

### From the bands alone

The Seebeck coefficient S is the mean entropy that a carrier takes with it, over its charge. It depends on how the time between collisions changes with energy, and not on its size, so with few carriers, all of one kind, the bands nearly settle it. Rigid bands are filled to each doping. Two simple models show how much it hangs on the scattering: one time for all carriers, and a rate in proportion to the density of states, as sound waves give. σ/τ is the conductivity for each second of that one time. A mean S is tr(σS)/tr σ, in which each direction counts by its conductivity, so off-diagonal terms can put it outside the three entries shown. The second model's rate can turn the sign of S, which is that model's doing and no prediction. Where heat excites about as many carriers as the doping gives, electrons and holes cancel in S, which then hangs on the gap and on the ratio of their times.

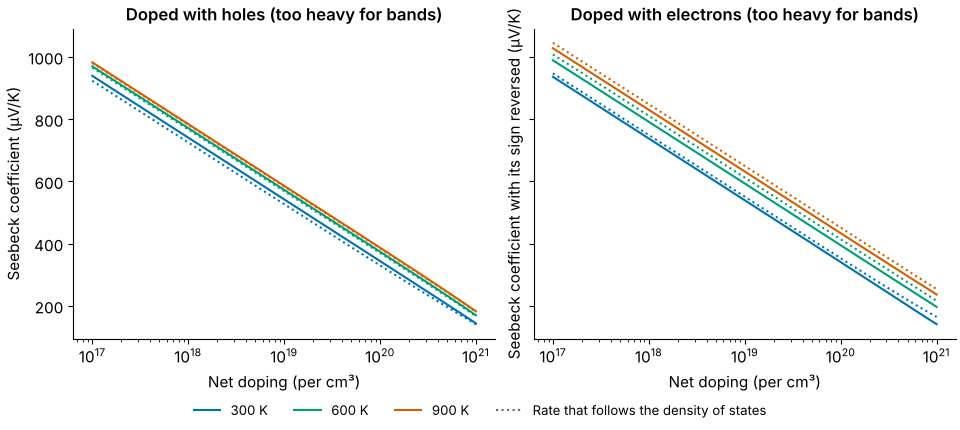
The Seebeck coefficient of K3RbV8Ag3AuO24 (F1) from its bands alone, for grains side by side. Solid lines give every carrier the same time between collisions, and dotted ones a rate of scattering in proportion to the density of states. Where the carriers are too heavy for bands, the values are only formal.

With holes, which are too heavy for band transport, so that these are formal values, BoltzTraP2's sums give the following, with S in μV/K:

| T (K) | Net doping per cm³ | Fermi level into the band (eV) | S xx | S yy | S zz | Mean S | Mean S in the second model | σ/τ (S/(m s)) |
| --- | --- | --- | --- | --- | --- | --- | --- | --- |
| 300 | 10¹⁷ | −0.231 | +934 | +947 | +910 | +939 | +924 | 3.24×10¹⁴ |
| 300 | 3×10¹⁷ | −0.203 | +839 | +853 | +815 | +845 | +829 | 9.72×10¹⁴ |
| 300 | 10¹⁸ | −0.172 | +735 | +749 | +712 | +741 | +725 | 3.24×10¹⁵ |
| 300 | 3×10¹⁸ | −0.143 | +641 | +654 | +617 | +646 | +631 | 9.72×10¹⁵ |
| 300 | 10¹⁹ | −0.112 | +537 | +551 | +513 | +543 | +527 | 3.24×10¹⁶ |
| 300 | 3×10¹⁹ | −0.083 | +442 | +456 | +418 | +448 | +433 | 9.69×10¹⁶ |
| 300 | 10²⁰ | −0.051 | +339 | +352 | +315 | +344 | +330 | 3.21×10¹⁷ |
| 300 | 3×10²⁰ | −0.020 | +244 | +257 | +219 | +249 | +238 | 9.43×10¹⁷ |
| 300 | 10²¹ | +0.020 | +138 | +151 | +115 | +144 | +140 | 2.91×10¹⁸ |
| 600 | 10¹⁷ | −0.508 | +966 | +976 | +956 | +970 | +966 | 2.22×10¹⁴ |
| 600 | 3×10¹⁷ | −0.451 | +871 | +881 | +862 | +875 | +871 | 6.65×10¹⁴ |
| 600 | 10¹⁸ | −0.389 | +768 | +777 | +758 | +772 | +767 | 2.22×10¹⁵ |
| 600 | 3×10¹⁸ | −0.332 | +673 | +683 | +664 | +677 | +673 | 6.65×10¹⁵ |
| 600 | 10¹⁹ | −0.269 | +569 | +579 | +560 | +573 | +569 | 2.21×10¹⁶ |
| 600 | 3×10¹⁹ | −0.212 | +474 | +484 | +465 | +478 | +474 | 6.63×10¹⁶ |
| 600 | 10²⁰ | −0.149 | +370 | +380 | +361 | +374 | +370 | 2.19×10¹⁷ |
| 600 | 3×10²⁰ | −0.090 | +274 | +284 | +266 | +278 | +274 | 6.44×10¹⁷ |
| 600 | 10²¹ | −0.019 | +166 | +175 | +160 | +170 | +167 | 1.98×10¹⁸ |
| 900 | 10¹⁷ | −0.797 | +980 | +986 | +985 | +983 | +981 | 1.57×10¹⁴ |
| 900 | 3×10¹⁷ | −0.712 | +885 | +892 | +890 | +888 | +886 | 4.71×10¹⁴ |
| 900 | 10¹⁸ | −0.618 | +782 | +788 | +787 | +784 | +782 | 1.57×10¹⁵ |
| 900 | 3×10¹⁸ | −0.533 | +687 | +693 | +692 | +690 | +688 | 4.71×10¹⁵ |
| 900 | 10¹⁹ | −0.440 | +583 | +590 | +588 | +586 | +584 | 1.57×10¹⁶ |
| 900 | 3×10¹⁹ | −0.354 | +488 | +495 | +494 | +491 | +489 | 4.69×10¹⁶ |
| 900 | 10²⁰ | −0.260 | +384 | +391 | +390 | +387 | +385 | 1.55×10¹⁷ |
| 900 | 3×10²⁰ | −0.173 | +288 | +295 | +295 | +291 | +289 | 4.55×10¹⁷ |
| 900 | 10²¹ | −0.071 | +180 | +186 | +190 | +182 | +181 | 1.40×10¹⁸ |

With four different tenths of the k-points left out of the fit, the mean S at 300 K and 10¹⁹ holes per cm³ is +542.1, +542.5, +542.2 and +542.8.

With electrons, which are too heavy for band transport, so that these are formal values, BoltzTraP2's sums give the following, with S in μV/K:

| T (K) | Net doping per cm³ | Fermi level into the band (eV) | S xx | S yy | S zz | Mean S | Mean S in the second model | σ/τ (S/(m s)) |
| --- | --- | --- | --- | --- | --- | --- | --- | --- |
| 300 | 10¹⁷ | −0.246 | −993 | −932 | −944 | −936 | −948 | 1.62×10¹⁴ |
| 300 | 3×10¹⁷ | −0.217 | −899 | −837 | −850 | −842 | −853 | 4.85×10¹⁴ |
| 300 | 10¹⁸ | −0.186 | −795 | −733 | −746 | −738 | −749 | 1.61×10¹⁵ |
| 300 | 3×10¹⁸ | −0.158 | −701 | −639 | −651 | −643 | −655 | 4.84×10¹⁵ |
| 300 | 10¹⁹ | −0.127 | −597 | −535 | −548 | −540 | −551 | 1.61×10¹⁶ |
| 300 | 3×10¹⁹ | −0.098 | −502 | −440 | −453 | −445 | −456 | 4.82×10¹⁶ |
| 300 | 10²⁰ | −0.066 | −399 | −336 | −349 | −341 | −353 | 1.58×10¹⁷ |
| 300 | 3×10²⁰ | −0.036 | −306 | −240 | −253 | −245 | −261 | 4.56×10¹⁷ |
| 300 | 10²¹ | +0.002 | −205 | −136 | −145 | −141 | −165 | 1.31×10¹⁸ |
| 600 | 10¹⁷ | −0.526 | −1024 | −983 | −994 | −989 | −1008 | 1.04×10¹⁴ |
| 600 | 3×10¹⁷ | −0.469 | −930 | −889 | −901 | −895 | −914 | 3.13×10¹⁴ |
| 600 | 10¹⁸ | −0.407 | −827 | −785 | −797 | −792 | −811 | 1.04×10¹⁵ |
| 600 | 3×10¹⁸ | −0.350 | −732 | −690 | −703 | −697 | −716 | 3.13×10¹⁵ |
| 600 | 10¹⁹ | −0.288 | −628 | −587 | −599 | −593 | −612 | 1.04×10¹⁶ |
| 600 | 3×10¹⁹ | −0.231 | −533 | −492 | −504 | −499 | −518 | 3.12×10¹⁶ |
| 600 | 10²⁰ | −0.168 | −429 | −388 | −401 | −395 | −414 | 1.03×10¹⁷ |
| 600 | 3×10²⁰ | −0.109 | −334 | −293 | −306 | −300 | −320 | 3.03×10¹⁷ |
| 600 | 10²¹ | −0.039 | −226 | −189 | −202 | −197 | −216 | 9.38×10¹⁷ |
| 900 | 10¹⁷ | −0.818 | −1037 | −1006 | −1043 | −1028 | −1046 | 8.26×10¹³ |
| 900 | 3×10¹⁷ | −0.733 | −943 | −912 | −949 | −934 | −951 | 2.48×10¹⁴ |
| 900 | 10¹⁸ | −0.639 | −839 | −808 | −846 | −830 | −848 | 8.26×10¹⁴ |
| 900 | 3×10¹⁸ | −0.554 | −745 | −713 | −751 | −736 | −754 | 2.48×10¹⁵ |
| 900 | 10¹⁹ | −0.461 | −641 | −609 | −648 | −632 | −650 | 8.26×10¹⁵ |
| 900 | 3×10¹⁹ | −0.375 | −546 | −515 | −553 | −537 | −555 | 2.47×10¹⁶ |
| 900 | 10²⁰ | −0.281 | −442 | −411 | −449 | −434 | −452 | 8.21×10¹⁶ |
| 900 | 3×10²⁰ | −0.194 | −346 | −316 | −355 | −339 | −357 | 2.43×10¹⁷ |
| 900 | 10²¹ | −0.093 | −240 | −210 | −254 | −237 | −254 | 7.72×10¹⁷ |

With four different tenths of the k-points left out of the fit, the mean S at 300 K and 10¹⁹ electrons per cm³ is −538.2, −539.2, −540.4 and −539.6.

### Limits

The error bar on a Seebeck coefficient from the bands alone is its largest change when a tenth of the k-points is left out of the fit. That covers the sampling alone, and not the functional or the model. Two of the holes' bands meet within 0.1 eV of the edge. The series rounds such a crossing, which can move the mass by more than its error bar. Spin–orbit coupling is left out of F1-1, though heavy elements make up much of a band edge in the run that relaxed the cell, so that side's mass is uncertain. No power factor is given for holes. The holes' conductivity mass is over 3 electron masses, so they would go only about an atomic spacing between collisions, and band transport doesn't describe them. No power factor is given for electrons. The electrons' conductivity mass is over 3 electron masses, so they would go only about an atomic spacing between collisions, and band transport doesn't describe them. The holes are so heavy that they may hop, and the Seebeck coefficient of a band then doesn't apply. The electrons are so heavy that they may hop, and the Seebeck coefficient of a band then doesn't apply. The bands are taken as rigid, and as they are at 0 K. Whether the crystal can be doped so far, or survives these temperatures, isn't decided here.
